# Fermi surface and conduction: LuTiFeIrPt, polymorph F3

The bands are VASP's, in r²SCAN, with a Hubbard U where the polymorph has one.

LuTiFeIrPt is treated as an alloy, with no charges.

## Fermi surface and conduction of LuTiFeIrPt (F3)

The values are those of state F1-1, which stands for 0% of the polymorph at 300 K. The other orderings are left out.

The cell, in Å, is the one relaxed in r²SCAN+rVV10, with 10 atoms. Tensors are in its Cartesian frame.

```
   -3.3618     0.0000     0.0000
    0.0000     4.1993     0.0000
    1.6809    -2.0997   -11.5457
```

The density was found in r²SCAN, in VASP, with plane waves to 500 eV on a 10×10×10 mesh. 2 atoms start with a moment (parallel, as in the lowest of the calculated orders that fit this cell), and on the density's mesh the cell ends with 4.92 μB, with spin ↓ as the majority. The moments are kept fully ordered at every temperature. The levels were then calculated on a 20×20×20 mesh, at 1166 distinct points, and BoltzTraP2's Fourier series carried them to a 147×125×45 one. All that took 7120 s on 16 CPUs (AMD EPYC). These are the levels of the 8 bands that come nearest to the Fermi level, in eV from VASP's value of it, at the 120 points where one is nearest.

| k | Band 83↑ | Band 84↑ | Band 85↑ | Band 86↑ | Band 87↑ | Band 88↑ | Band 91↓ | Band 92↓ |
| --- | --- | --- | --- | --- | --- | --- | --- | --- |
| (−0.45, 0.2, 0) | −0.894 | −0.779 | −0.553 | −0.354 | −0.276 | 0.000 | −0.380 | −0.282 |
| (−0.45, 0.25, 0) | −0.954 | −0.790 | −0.455 | −0.363 | −0.212 | 0.000 | −0.380 | −0.221 |
| (0.5, −0.35, 0.05) | −0.768 | −0.443 | −0.305 | −0.175 | −0.063 | 0.000 | −0.239 | −0.108 |
| (0.4, 0.15, 0.1) | −0.962 | −0.672 | −0.397 | −0.250 | −0.003 | 0.243 | −0.201 | 0.000 |
| (0.3, 0.25, 0.1) | −0.864 | −0.548 | −0.398 | −0.257 | 0.402 | 0.587 | 0.000 | 0.750 |
| (0.05, −0.45, 0.15) | −0.949 | −0.881 | −0.307 | −0.130 | 0.000 | 0.130 | −0.530 | 0.706 |
| (0.05, −0.45, 0.2) | −0.955 | −0.876 | −0.309 | −0.130 | 0.000 | 0.131 | −0.530 | 0.704 |
| (0, 0.15, 0.3) | −0.511 | 0.000 | 0.484 | 0.735 | 0.897 | 1.144 | 0.841 | 1.276 |
| (0.15, 0, 0.4) | 0.000 | 0.011 | 0.033 | 0.651 | 0.864 | 1.107 | 1.055 | 1.270 |
| (−0.45, 0.45, 0) | −0.466 | −0.382 | −0.001 | 0.002 | 0.260 | 0.381 | 0.186 | 0.283 |
| (0.45, −0.35, 0.05) | −0.844 | −0.565 | −0.203 | −0.166 | 0.027 | 0.159 | −0.197 | 0.001 |
| (0.15, 0.05, 0.1) | −0.062 | 0.001 | 0.175 | 0.541 | 0.910 | 1.222 | 0.856 | 1.352 |
| (0.2, 0.1, 0.1) | −0.291 | −0.051 | 0.001 | 0.151 | 0.739 | 0.969 | 0.579 | 1.260 |
| (−0.35, 0.4, 0.1) | −0.927 | −0.753 | −0.176 | −0.001 | 0.497 | 0.549 | 0.088 | 0.550 |
| (−0.45, 0.5, 0.1) | −0.530 | −0.150 | 0.001 | 0.051 | 0.301 | 0.411 | 0.267 | 0.362 |
| (0.05, −0.45, 0.1) | −0.940 | −0.890 | −0.300 | −0.130 | 0.001 | 0.129 | −0.529 | 0.712 |
| (0.15, 0.05, 0.15) | −0.081 | −0.001 | 0.179 | 0.550 | 0.897 | 1.193 | 0.871 | 1.335 |
| (0.45, −0.4, 0.15) | −0.712 | −0.316 | −0.085 | −0.066 | 0.141 | 0.283 | −0.001 | 0.190 |
| (0.15, 0, 0.25) | 0.001 | 0.038 | 0.073 | 0.624 | 0.889 | 1.157 | 1.022 | 1.290 |
| (0.2, 0.15, 0.25) | −0.484 | −0.162 | 0.001 | 0.060 | 0.686 | 0.882 | 0.538 | 1.092 |
| (0.15, 0, 0.3) | −0.001 | 0.036 | 0.049 | 0.636 | 0.878 | 1.133 | 1.038 | 1.280 |
| (−0.05, 0.2, 0) | −0.502 | −0.066 | −0.002 | 0.373 | 0.785 | 0.917 | 0.435 | 1.355 |
| (0.3, 0.25, 0) | −0.827 | −0.572 | −0.368 | −0.264 | 0.433 | 0.600 | 0.002 | 0.751 |
| (0.3, 0.25, 0.05) | −0.848 | −0.560 | −0.382 | −0.260 | 0.416 | 0.598 | 0.002 | 0.750 |
| (0.5, 0.4, 0.05) | −0.458 | −0.447 | −0.283 | −0.033 | 0.072 | 0.128 | 0.002 | 0.078 |
| (0.35, −0.3, 0.05) | −0.888 | −0.742 | −0.372 | −0.179 | 0.346 | 0.623 | 0.002 | 0.431 |
| (−0.4, −0.3, 0.05) | −0.827 | −0.718 | −0.443 | −0.103 | 0.061 | 0.294 | 0.002 | 0.229 |
| (−0.3, −0.25, 0.05) | −0.802 | −0.585 | −0.359 | −0.267 | 0.451 | 0.601 | −0.002 | 0.755 |
| (0.45, −0.15, 0.05) | −0.934 | −0.720 | −0.628 | −0.386 | −0.147 | −0.002 | −0.371 | −0.309 |
| (0.5, 0.1, 0.1) | −0.943 | −0.854 | −0.673 | −0.455 | −0.203 | −0.002 | −0.557 | −0.299 |
| (−0.45, 0.1, 0.1) | −0.925 | −0.830 | −0.564 | −0.334 | −0.002 | 0.079 | −0.325 | −0.220 |
| (−0.35, −0.35, 0.15) | −0.901 | −0.757 | −0.330 | −0.085 | 0.441 | 0.521 | −0.002 | 0.530 |
| (0.15, 0.05, 0.2) | −0.105 | −0.002 | 0.184 | 0.560 | 0.883 | 1.165 | 0.887 | 1.319 |
| (0.45, −0.4, 0.2) | −0.713 | −0.257 | −0.106 | −0.055 | 0.146 | 0.248 | −0.002 | 0.211 |
| (0.1, 0.05, 0.25) | −0.002 | 0.012 | 0.413 | 0.860 | 1.011 | 1.278 | 1.056 | 1.390 |
| (0.15, 0, 0.35) | −0.002 | 0.027 | 0.034 | 0.645 | 0.869 | 1.116 | 1.049 | 1.273 |
| (0, 0.15, 0.35) | −0.567 | −0.002 | 0.514 | 0.724 | 0.891 | 1.139 | 0.856 | 1.249 |
| (−0.35, 0.15, 0) | −0.778 | −0.607 | −0.339 | −0.023 | 0.122 | 0.383 | −0.003 | 0.490 |
| (−0.2, 0.15, 0) | −0.319 | −0.190 | −0.164 | 0.130 | 0.775 | 0.908 | 0.566 | 1.256 |
| (0.5, 0.35, 0) | −0.712 | −0.497 | −0.304 | −0.173 | −0.067 | −0.003 | −0.250 | −0.103 |
| (0.5, 0.5, 0) | −0.373 | −0.310 | −0.124 | −0.003 | 0.202 | 0.264 | 0.126 | 0.288 |
| (0.15, 0.05, 0.05) | −0.048 | 0.003 | 0.170 | 0.533 | 0.921 | 1.249 | 0.843 | 1.367 |
| (−0.45, 0.05, 0.05) | −0.936 | −0.915 | −0.509 | −0.279 | −0.035 | −0.003 | −0.282 | −0.203 |
| (−0.1, 0.3, 0.05) | −0.693 | −0.504 | −0.172 | −0.069 | 0.338 | 0.417 | −0.003 | 1.045 |
| (−0.35, 0.4, 0.05) | −0.954 | −0.771 | −0.152 | 0.003 | 0.496 | 0.556 | 0.106 | 0.533 |
| (0.05, −0.45, 0.05) | −0.952 | −0.875 | −0.290 | −0.129 | 0.003 | 0.127 | −0.530 | 0.721 |
| (−0.35, −0.45, 0.05) | −0.839 | −0.549 | −0.271 | −0.003 | 0.512 | 0.598 | 0.016 | 0.681 |
| (−0.45, −0.3, 0.05) | −0.838 | −0.607 | −0.439 | −0.192 | −0.106 | 0.003 | −0.186 | −0.060 |
| (0.2, −0.15, 0.05) | −0.316 | −0.208 | −0.145 | 0.128 | 0.773 | 0.907 | 0.565 | 1.253 |
| (−0.2, −0.15, 0.05) | −0.313 | −0.223 | −0.125 | 0.124 | 0.768 | 0.905 | 0.565 | 1.247 |
| (−0.4, 0.5, 0.1) | −0.707 | −0.309 | −0.003 | 0.274 | 0.340 | 0.498 | 0.299 | 0.486 |
| (0.45, −0.4, 0.1) | −0.691 | −0.382 | −0.073 | −0.068 | 0.136 | 0.310 | −0.003 | 0.174 |
| (0.4, −0.35, 0.1) | −0.866 | −0.702 | −0.231 | 0.003 | 0.213 | 0.401 | 0.075 | 0.182 |
| (−0.45, −0.35, 0.1) | −0.773 | −0.401 | −0.279 | −0.117 | 0.003 | 0.177 | −0.129 | 0.077 |
| (−0.45, 0.45, 0.15) | −0.591 | −0.208 | −0.029 | 0.005 | 0.278 | 0.353 | 0.189 | 0.301 |
| (−0.45, −0.35, 0.15) | −0.809 | −0.433 | −0.250 | −0.126 | 0.003 | 0.179 | −0.141 | 0.058 |
| (0.15, 0, 0.2) | 0.003 | 0.041 | 0.095 | 0.611 | 0.901 | 1.186 | 1.005 | 1.301 |
| (0.4, 0.05, 0.2) | −0.857 | −0.842 | −0.529 | −0.003 | 0.052 | 0.131 | −0.150 | −0.068 |
| (0.05, 0.3, 0.2) | −0.873 | −0.338 | −0.134 | 0.003 | 0.368 | 0.443 | 0.072 | 0.955 |
| (−0.45, 0.45, 0.2) | −0.614 | −0.143 | −0.042 | 0.004 | 0.286 | 0.323 | 0.186 | 0.318 |
| (0, 0.15, 0.25) | −0.459 | 0.003 | 0.451 | 0.741 | 0.907 | 1.152 | 0.816 | 1.311 |
| (0, 0.15, 0.4) | −0.619 | −0.003 | 0.532 | 0.716 | 0.888 | 1.136 | 0.862 | 1.234 |
| (0.15, 0.05, 0) | −0.038 | 0.004 | 0.166 | 0.527 | 0.929 | 1.271 | 0.834 | 1.379 |
| (−0.4, 0.15, 0) | −0.885 | −0.684 | −0.371 | −0.326 | −0.004 | 0.277 | −0.159 | 0.010 |
| (0.45, 0.3, 0) | −0.802 | −0.593 | −0.467 | −0.190 | −0.101 | −0.004 | −0.165 | −0.049 |
| (0.45, 0.45, 0) | −0.493 | −0.198 | 0.004 | 0.071 | 0.195 | 0.338 | 0.142 | 0.393 |
| (0.35, 0, 0.05) | −0.718 | −0.625 | −0.404 | 0.177 | 0.198 | 0.417 | 0.046 | 0.496 |
| (0.5, 0.35, 0.05) | −0.660 | −0.547 | −0.303 | −0.171 | −0.069 | −0.004 | −0.257 | −0.100 |
| (0.05, −0.2, 0.05) | −0.512 | −0.066 | 0.004 | 0.363 | 0.788 | 0.917 | 0.403 | 1.370 |
| (0.25, −0.2, 0.05) | −0.539 | −0.443 | −0.358 | 0.004 | 0.631 | 0.677 | 0.235 | 1.036 |
| (0.35, −0.15, 0.05) | −0.787 | −0.603 | −0.342 | −0.050 | 0.157 | 0.378 | 0.004 | 0.472 |
| (0.5, −0.35, 0.1) | −0.818 | −0.401 | −0.305 | −0.177 | −0.059 | 0.004 | −0.228 | −0.113 |
| (0.25, −0.2, 0.1) | −0.564 | −0.414 | −0.357 | −0.004 | 0.631 | 0.664 | 0.241 | 1.031 |
| (0.5, 0.1, 0.15) | −0.930 | −0.862 | −0.675 | −0.454 | −0.201 | 0.004 | −0.557 | −0.300 |
| (0.3, 0.25, 0.15) | −0.862 | −0.539 | −0.413 | −0.255 | 0.391 | 0.577 | −0.004 | 0.752 |
| (0, 0.3, 0.15) | −0.874 | −0.314 | −0.159 | −0.004 | 0.359 | 0.611 | 0.069 | 0.911 |
| (−0.45, −0.4, 0.15) | −0.693 | −0.210 | −0.135 | −0.038 | 0.144 | 0.224 | −0.004 | 0.232 |
| (0.1, 0.05, 0.2) | 0.004 | 0.029 | 0.405 | 0.853 | 1.025 | 1.301 | 1.042 | 1.408 |
| (0.15, 0.05, 0.25) | −0.133 | −0.004 | 0.188 | 0.570 | 0.869 | 1.142 | 0.902 | 1.305 |
| (0.1, 0.2, 0.25) | −0.449 | −0.199 | 0.004 | 0.342 | 0.723 | 0.813 | 0.735 | 1.108 |
| (0.2, 0.1, 0.3) | −0.463 | 0.004 | 0.024 | 0.139 | 0.680 | 0.927 | 0.471 | 1.226 |
| (0.1, 0.05, 0.35) | −0.038 | 0.004 | 0.425 | 0.874 | 0.984 | 1.248 | 1.075 | 1.365 |
| (0.1, 0.05, 0.4) | −0.049 | 0.004 | 0.428 | 0.879 | 0.976 | 1.241 | 1.079 | 1.359 |
| (−0.15, 0.05, 0) | −0.032 | 0.005 | 0.164 | 0.524 | 0.934 | 1.285 | 0.829 | 1.387 |
| (0.15, 0.15, 0) | −0.301 | −0.084 | 0.005 | 0.261 | 0.861 | 0.986 | 0.688 | 1.376 |
| (0.2, 0.15, 0) | −0.318 | −0.229 | −0.105 | 0.118 | 0.761 | 0.901 | 0.564 | 1.239 |
| (0.5, 0.4, 0) | −0.516 | −0.402 | −0.269 | −0.033 | 0.072 | 0.130 | 0.005 | 0.077 |
| (−0.35, 0.4, 0) | −0.974 | −0.779 | −0.139 | 0.005 | 0.495 | 0.559 | 0.115 | 0.523 |
| (−0.15, 0.05, 0.05) | −0.031 | 0.005 | 0.163 | 0.523 | 0.936 | 1.290 | 0.828 | 1.389 |
| (0.45, −0.4, 0.05) | −0.653 | −0.449 | −0.076 | −0.058 | 0.132 | 0.305 | −0.005 | 0.163 |
| (0, −0.15, 0.05) | −0.294 | 0.005 | 0.370 | 0.690 | 0.969 | 1.194 | 0.572 | 1.458 |
| (0.35, 0.15, 0.1) | −0.839 | −0.586 | −0.366 | −0.084 | 0.231 | 0.345 | −0.005 | 0.427 |
| (0.15, 0, 0.15) | 0.005 | 0.045 | 0.112 | 0.599 | 0.912 | 1.217 | 0.987 | 1.313 |
| (0.35, 0.1, 0.25) | −0.793 | −0.656 | −0.443 | 0.153 | 0.245 | 0.306 | 0.005 | 0.387 |
| (0.15, 0.05, 0.3) | −0.162 | −0.005 | 0.190 | 0.578 | 0.856 | 1.124 | 0.915 | 1.294 |
| (0, 0.15, 0) | −0.301 | 0.006 | 0.368 | 0.698 | 0.966 | 1.195 | 0.600 | 1.450 |
| (−0.05, 0.45, 0) | −0.969 | −0.839 | −0.282 | −0.127 | 0.006 | 0.125 | −0.531 | 0.732 |
| (0.35, 0.15, 0.05) | −0.824 | −0.589 | −0.360 | −0.085 | 0.225 | 0.353 | 0.006 | 0.431 |
| (0.05, 0.2, 0.05) | −0.488 | −0.080 | −0.006 | 0.411 | 0.769 | 0.917 | 0.545 | 1.289 |
| (0.45, 0.2, 0.05) | −0.944 | −0.703 | −0.570 | −0.343 | −0.281 | −0.084 | −0.337 | −0.245 |
| (−0.45, 0.3, 0.05) | −0.862 | −0.738 | −0.341 | −0.315 | −0.033 | 0.011 | −0.340 | −0.152 |
| (−0.45, 0.45, 0.05) | −0.501 | −0.342 | −0.008 | 0.006 | 0.262 | 0.383 | 0.187 | 0.285 |
| (−0.45, −0.35, 0.05) | −0.727 | −0.379 | −0.316 | −0.114 | 0.006 | 0.176 | −0.121 | 0.093 |
| (0.05, 0.2, 0.1) | −0.486 | −0.094 | 0.006 | 0.430 | 0.759 | 0.916 | 0.603 | 1.244 |
| (−0.4, −0.35, 0.1) | −0.808 | −0.553 | −0.317 | 0.006 | 0.168 | 0.384 | 0.078 | 0.279 |
| (0, 0.15, 0.2) | −0.411 | 0.006 | 0.419 | 0.741 | 0.921 | 1.161 | 0.782 | 1.349 |
| (0.45, 0.15, 0.2) | −0.951 | −0.687 | −0.662 | −0.336 | −0.277 | −0.006 | −0.480 | −0.278 |
| (0.3, 0.25, 0.2) | −0.849 | −0.533 | −0.422 | −0.253 | 0.385 | 0.571 | −0.006 | 0.753 |
| (0.1, 0.05, 0.3) | −0.020 | 0.006 | 0.420 | 0.867 | 0.996 | 1.260 | 1.067 | 1.375 |
| (0.15, 0.05, 0.35) | −0.187 | −0.006 | 0.192 | 0.584 | 0.847 | 1.113 | 0.923 | 1.286 |
| (0.15, 0.05, 0.4) | −0.196 | −0.006 | 0.193 | 0.586 | 0.844 | 1.109 | 0.926 | 1.284 |
| (−0.45, 0.3, 0) | −0.861 | −0.725 | −0.353 | −0.300 | −0.040 | 0.014 | −0.322 | −0.144 |
| (−0.45, 0.4, 0) | −0.608 | −0.507 | −0.077 | −0.053 | 0.131 | 0.300 | −0.007 | 0.158 |
| (0.4, 0.45, 0) | −0.615 | −0.369 | −0.007 | 0.148 | 0.348 | 0.457 | 0.257 | 0.460 |
| (0.5, 0.1, 0.05) | −0.957 | −0.846 | −0.670 | −0.457 | −0.205 | −0.007 | −0.557 | −0.296 |
| (−0.4, 0.45, 0.05) | −0.706 | −0.528 | 0.080 | 0.194 | 0.366 | 0.463 | 0.234 | 0.403 |
| (−0.45, 0, 0.1) | −0.948 | −0.934 | −0.468 | −0.254 | −0.070 | 0.007 | −0.260 | −0.203 |
| (−0.2, 0, 0.1) | −0.110 | −0.007 | 0.050 | 0.221 | 0.761 | 1.052 | 0.703 | 1.278 |
| (−0.45, 0.45, 0.1) | −0.551 | −0.276 | −0.018 | 0.007 | 0.268 | 0.377 | 0.188 | 0.290 |
| (−0.35, −0.4, 0.1) | −0.865 | −0.637 | −0.297 | −0.046 | 0.509 | 0.526 | −0.007 | 0.630 |

For the density VASP printed:

```
       N       E                     dE             d eps       ncg     rms          rms(c)
DAV:   1     0.492342709976E+04    0.49234E+04   -0.61709E+04123576   0.464E+03
DAV:   2     0.113566709793E+04   -0.37878E+04   -0.34820E+04106944   0.158E+03
DAV:   3    -0.183846504841E+03   -0.13195E+04   -0.12574E+04126336   0.842E+02
DAV:   4    -0.392571187067E+03   -0.20872E+03   -0.18910E+03146028   0.376E+02
DAV:   5    -0.430276789012E+03   -0.37706E+02   -0.33851E+02147744   0.134E+02
DAV:   6    -0.440530584700E+03   -0.10254E+02   -0.95223E+01147744   0.764E+01    0.179E+02
DAV:   7    -0.358813101155E+03    0.81717E+02   -0.12389E+02127792   0.180E+02    0.121E+02
DAV:   8    -0.402387486340E+03   -0.43574E+02   -0.12589E+02121400   0.402E+02    0.125E+02
DAV:   9    -0.358270758088E+03    0.44117E+02   -0.67722E+01134632   0.845E+01    0.564E+01
DAV:  10    -0.359071390675E+03   -0.80063E+00   -0.46804E+01135912   0.141E+02    0.482E+01
DAV:  11    -0.353126518231E+03    0.59449E+01   -0.23523E+01142104   0.711E+01    0.151E+01
DAV:  12    -0.353799673841E+03   -0.67316E+00   -0.39537E+00139824   0.224E+01    0.828E+00
DAV:  13    -0.354074732366E+03   -0.27506E+00   -0.13198E+00141424   0.164E+01    0.541E+00
DAV:  14    -0.354152408523E+03   -0.77676E-01   -0.46571E-01132032   0.894E+00    0.324E+00
DAV:  15    -0.354236910290E+03   -0.84502E-01   -0.35577E-01145176   0.682E+00    0.167E+00
DAV:  16    -0.354252627359E+03   -0.15717E-01   -0.11925E-01135504   0.415E+00    0.871E-01
DAV:  17    -0.354258019877E+03   -0.53925E-02   -0.30400E-02144464   0.201E+00    0.613E-01
DAV:  18    -0.354260436835E+03   -0.24170E-02   -0.20322E-02141856   0.161E+00    0.373E-01
DAV:  19    -0.354260869986E+03   -0.43315E-03   -0.53599E-03127472   0.843E-01    0.186E-01
DAV:  20    -0.354261136432E+03   -0.26645E-03   -0.27229E-03124288   0.389E-01    0.139E-01
DAV:  21    -0.354261164781E+03   -0.28349E-04   -0.72004E-04105464   0.286E-01    0.598E-02
DAV:  22    -0.354261209653E+03   -0.44872E-04   -0.37570E-04 97672   0.194E-01    0.411E-02
DAV:  23    -0.354261183062E+03    0.26591E-04   -0.11697E-04 66640   0.226E-01    0.407E-02
DAV:  24    -0.354261202601E+03   -0.19539E-04   -0.44308E-05 62032   0.105E-01    0.334E-02
DAV:  25    -0.354261210984E+03   -0.83829E-05   -0.50126E-05 62744   0.137E-01    0.189E-02
DAV:  26    -0.354261211988E+03   -0.10046E-05   -0.22743E-05 59000   0.956E-02    0.109E-02
DAV:  27    -0.354261218233E+03   -0.62448E-05   -0.20707E-05 57736   0.801E-02    0.640E-03
DAV:  28    -0.354261221469E+03   -0.32359E-05   -0.15905E-05 56160   0.733E-02    0.537E-03
DAV:  29    -0.354261221658E+03   -0.18919E-06   -0.19318E-05 56120   0.655E-02
   1 F= -.35426122E+03 E0= -.35424684E+03  d E =-.287582E-01  mag=    -4.9165
```

### The Fermi surface

Counting the electrons on the fine mesh at 300 K puts the Fermi level +1 meV from VASP's. The sheets are:

| Band | Share of the zone filled | States per eV and cell | Speed (10⁶ m/s) | Width (eV) |
| --- | --- | --- | --- | --- |
| 83↑ | 0.969 | 0.313 | 0.25 | 1.30 |
| 84↑ | 0.924 | 0.809 | 0.17 | 1.26 |
| 85↑ | 0.831 | 0.607 | 0.34 | 1.48 |
| 86↑ | 0.603 | 0.979 | 0.35 | 1.72 |
| 87↑ | 0.144 | 0.677 | 0.32 | 1.61 |
| 88↑ | 0.065 | 0.419 | 0.36 | 1.58 |
| 90↓ | 0.776 | 0.493 | 0.52 | 1.80 |
| 91↓ | 0.512 | 1.03 | 0.40 | 2.13 |
| 92↓ | 0.126 | 0.260 | 0.56 | 2.06 |
| 93↓ | 0.048 | 0.181 | 0.60 | 2.15 |

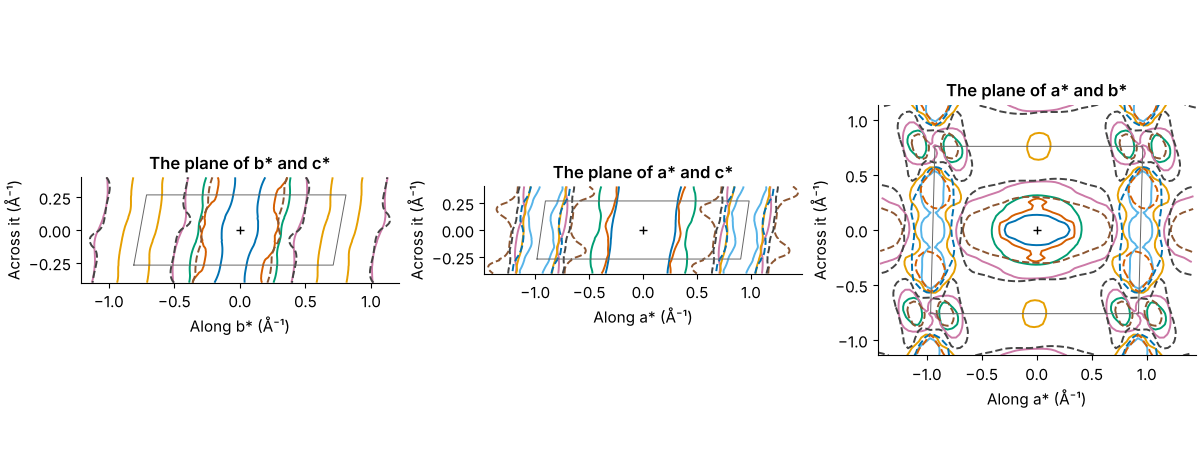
The Fermi surface of LuTiFeIrPt (F3), cut by three planes through Γ, which the cross marks. The grey outline is one cell of the reciprocal lattice, whose a*, b* and c* lie along the Cartesian directions (−0.99, 0.00, −0.14), (0.00, 0.98, −0.18) and (0.00, 0.00, −1.00). Colours tell neighbouring bands apart, and repeat. Dashed lines are those of spin ↓, which ended as the majority.

### Conduction

With one time τ between collisions, σ/τ = e² ∑ vv (−∂f/∂E) over a unit volume. At 300 K, in 10¹⁹ S/(m s), it is:

```
   36.377     0.000     0.000
    0.000    38.513     0.000
    0.000     0.000     4.027
```

Each principal value gives a plasma energy ħ√(σ/τε₀). With one free path λ instead, σ/λ is the same sum with each term over its speed. In 10¹⁴ S/m² it is:

```
    8.788     0.000     0.000
    0.000     8.764     0.000
    0.000     0.000     1.029
```

10 bands cross the Fermi level, with 0.58 states per eV and atom and a root mean square speed of 0.37×10⁶ m/s. The unscreened plasma energies along the principal axes are 1.4, 4.2 and 4.3 eV. The product of the resistivity and the free path is 16×10⁻¹⁶ Ω m², the inverse of the mean σ/λ, which is for grains side by side.

| T (K) | Fermi level (meV) | States per eV and atom | σ/τ (S/(m s)) | σ/τ on the coarser mesh | S (μV/K) | S on the coarser mesh |
| --- | --- | --- | --- | --- | --- | --- |
| 300 | +1 | 0.581 | 2.63×10²⁰ | 2.50×10²⁰ | +1.8 | +1.3 |
| 600 | +3 | 0.573 | 2.64×10²⁰ | 2.50×10²⁰ | +1.1 | −0.3 |
| 900 | +7 | 0.574 | 2.64×10²⁰ | 2.48×10²⁰ | −0.6 | −2.9 |

### Limits

Two bands touch within 0.1 eV of the Fermi level. The Fourier series rounds that crossing, which tends to make the density of states too high and the speeds too low. Spin–orbit coupling, which is strong on Ir and Pt, may split bands and reshape the sheets. State S230, which stands for 100% of the polymorph at 300 K, was tried too and gave no values. The calculation did not end in the time allowed. A mesh twice as coarse, on the same density, changes the mean σ/τ by 5%, and a Fourier series smooths the places where bands cross. Spin–orbit coupling is left out. The time between collisions wasn't calculated, since that needs the coupling to phonons, so no resistivity is predicted. One time for all carriers often gives a metal's Seebeck coefficient the wrong sign.
